# Photoelasticity: Dy3V3Pb2F32, polymorph S1

The nominal charges in Dy3V3Pb2F32 are Dy +3, V +5, Pb +4 and F -1.

The modes are from r²SCAN+rVV10, and the response to a field from r²SCAN, in our DFT code. The log of the vibrations tells of the 4f electrons.

A strain changes the refractive indices. The photoelastic tensor p is the slope of the inverse of ε∞ against the strain.

The relaxed cell was strained in each of the six ways, in both senses, with the atoms held at their fractional places. The stress in GPa, positive in tension, and the forces in eV/Å are from r²SCAN+rVV10 on a mesh of 6×4×2 k-points. ε∞ is from r²SCAN on a mesh of 4×3×2. Shears are engineering strains, and tensors are listed as xx, yy, zz, yz, xz and xy. Our DFT code returned:

```
strain xx +1%
stress 2.0349 0.8105 0.9392 -0.0906 -0.1413 0.1344
ε∞ 2.640973 2.670132 2.643742 0.005170 0.012281 -0.013045
F1 -0.04735 0.04418 -0.01964
F2 0.05046 0.01048 -0.02534
F3 -0.10036 0.01790 -0.11018
F4 0.03850 0.02283 -0.01915
F5 0.09605 0.03513 -0.04295
F6 0.03613 -0.01733 -0.00184
F7 0.00071 0.01411 0.02820
F8 0.12278 -0.10503 0.00570
F9 -0.03246 0.03512 0.01229
F10 0.05661 0.03446 -0.01864
F11 0.38509 0.12127 -0.09305
F12 -0.08346 0.08456 0.00839
F13 -0.01229 -0.01257 0.00719
F14 -0.13314 -0.04623 0.00067
F15 0.17543 0.05405 -0.02295
F16 0.00940 0.03194 0.01936
F17 -0.06544 -0.04241 0.02534
F18 -0.35764 -0.13958 0.07315
F19 0.12530 0.03698 0.00547
F20 -0.01612 0.00343 -0.04970
F21 -0.10618 -0.02762 0.10304
F22 -0.00534 0.01359 -0.04182
F23 0.18510 0.03252 -0.06244
F24 -0.06297 0.07897 0.02281
F25 0.02961 -0.03892 0.03535
F26 0.14677 -0.10062 0.10404
F27 0.05322 0.01605 -0.00966
F28 -0.12040 -0.02580 0.01751
F29 0.04133 -0.05623 -0.00813
F30 -0.02738 0.01824 -0.01469
F31 -0.38101 -0.10981 0.10463
F32 -0.02410 -0.01046 0.01035
V1 0.12006 0.11774 -0.02502
V2 0.15811 0.05553 -0.07844
V3 -0.19877 -0.11839 0.03504
Dy1 -0.02639 -0.04746 0.01843
Dy2 0.03869 -0.00736 0.02342
Dy3 -0.08434 0.00375 -0.04897
Pb1 0.07418 -0.01522 0.02627
Pb2 -0.05836 0.03835 0.00599

strain xx -1%
stress -2.1693 -0.8711 -1.0105 0.0979 0.1588 -0.1601
ε∞ 2.625454 2.675431 2.648058 0.008966 0.012665 -0.013432
F1 0.04773 -0.04593 0.01746
F2 -0.05202 -0.01113 0.02727
F3 0.10259 -0.01775 0.11434
F4 -0.04219 -0.02427 0.01867
F5 -0.10296 -0.03647 0.04837
F6 -0.03791 0.01606 -0.00051
F7 0.00339 -0.01715 -0.02498
F8 -0.12680 0.11043 -0.00527
F9 0.03311 -0.03838 -0.01264
F10 -0.06592 -0.03755 0.01508
F11 -0.41453 -0.13338 0.10341
F12 0.08474 -0.08642 -0.00832
F13 0.01332 0.01328 -0.00462
F14 0.14885 0.04892 -0.00808
F15 -0.18890 -0.06200 0.02530
F16 -0.00860 -0.03207 -0.01953
F17 0.07237 0.04588 -0.02447
F18 0.38026 0.15254 -0.07962
F19 -0.13980 -0.03925 -0.00085
F20 0.01591 -0.00402 0.05186
F21 0.10835 0.02875 -0.10761
F22 0.00470 -0.01282 0.04339
F23 -0.19753 -0.03521 0.06921
F24 0.06500 -0.07957 -0.02348
F25 -0.03013 0.03986 -0.03775
F26 -0.15059 0.10503 -0.10871
F27 -0.05430 -0.01705 0.01009
F28 0.13039 0.02908 -0.02207
F29 -0.04276 0.05707 0.00874
F30 0.02879 -0.01991 0.01481
F31 0.40809 0.12013 -0.11579
F32 0.02285 0.01025 -0.01231
V1 -0.13512 -0.12702 0.03236
V2 -0.16790 -0.06067 0.07987
V3 0.21785 0.12790 -0.04195
Dy1 0.02832 0.05039 -0.02169
Dy2 -0.04340 0.00604 -0.02057
Dy3 0.09651 -0.00145 0.05393
Pb1 -0.08184 0.01586 -0.02439
Pb2 0.07009 -0.03790 -0.00892

strain yy +1%
stress 0.8065 2.4020 0.6517 0.0141 -0.0346 -0.2670
ε∞ 2.630882 2.683639 2.643292 0.008803 0.012415 -0.014137
F1 -0.01602 0.08281 -0.03770
F2 0.02832 -0.03018 0.02693
F3 -0.02477 0.02331 -0.05271
F4 0.03016 0.00857 0.00330
F5 -0.00176 0.03110 0.00760
F6 0.01338 -0.13111 -0.05510
F7 -0.00095 0.00494 0.02184
F8 0.16444 -0.28910 0.00479
F9 -0.02679 -0.13523 -0.02238
F10 0.03062 0.04291 -0.02317
F11 0.08174 0.06417 -0.03021
F12 -0.04224 0.18957 0.02200
F13 -0.00436 -0.00216 0.02512
F14 -0.01001 -0.03611 -0.01215
F15 0.08066 0.05762 -0.02135
F16 0.00500 0.34288 0.17423
F17 -0.03314 -0.04356 0.02286
F18 -0.11152 -0.12696 0.03245
F19 0.00859 0.03491 -0.00420
F20 -0.00475 -0.01280 -0.02771
F21 -0.03004 -0.02187 0.03339
F22 -0.01984 0.11827 -0.06711
F23 0.04379 0.02513 -0.00406
F24 -0.11222 0.36665 0.11962
F25 0.00497 -0.03535 0.07290
F26 0.10526 -0.14663 0.10043
F27 0.03818 0.00399 -0.01158
F28 -0.04194 -0.06979 0.00458
F29 0.06370 -0.43577 -0.04047
F30 -0.05956 0.00446 0.01266
F31 -0.07779 -0.06573 0.03566
F32 -0.01248 0.03710 -0.00490
V1 -0.04129 -0.08290 -0.14299
V2 -0.07210 0.04535 -0.05691
V3 0.01564 0.07654 -0.06969
Dy1 -0.01247 0.12655 -0.08082
Dy2 -0.00039 0.01008 0.00324
Dy3 0.00358 -0.01924 0.06227
Pb1 0.03121 0.03866 0.03953
Pb2 0.00719 -0.05099 -0.06015

strain yy -1%
stress -0.8755 -2.5777 -0.7046 -0.0250 0.0363 0.3043
ε∞ 2.635486 2.662396 2.648474 0.005398 0.012627 -0.012433
F1 0.01768 -0.08602 0.03919
F2 -0.02881 0.03182 -0.02808
F3 0.02568 -0.02344 0.05455
F4 -0.03001 -0.00697 -0.00195
F5 0.00180 -0.03196 -0.00751
F6 -0.01440 0.14060 0.06034
F7 0.00167 -0.00529 -0.02020
F8 -0.17935 0.30646 -0.00507
F9 0.02866 0.15226 0.02524
F10 -0.03281 -0.04357 0.02370
F11 -0.08548 -0.06465 0.03116
F12 0.04914 -0.20731 -0.02332
F13 0.00493 0.00179 -0.02439
F14 0.01195 0.03602 0.01028
F15 -0.08303 -0.05507 0.02440
F16 -0.00371 -0.36320 -0.18972
F17 0.03314 0.04412 -0.02568
F18 0.11450 0.13077 -0.03254
F19 -0.00864 -0.03491 0.00385
F20 0.00469 0.01322 0.02887
F21 0.03079 0.02202 -0.03480
F22 0.02397 -0.12924 0.07294
F23 -0.04430 -0.02401 0.00184
F24 0.12434 -0.39317 -0.13158
F25 -0.00668 0.03880 -0.07966
F26 -0.11000 0.14966 -0.10372
F27 -0.04122 -0.00501 0.01162
F28 0.04416 0.07301 -0.00455
F29 -0.07298 0.47716 0.04679
F30 0.06600 0.00196 -0.01527
F31 0.07926 0.06579 -0.03637
F32 0.01309 -0.03686 0.00428
V1 0.04177 0.09270 0.15502
V2 0.07992 -0.04435 0.05565
V3 -0.01792 -0.09457 0.07422
Dy1 0.01007 -0.13339 0.08033
Dy2 0.00473 -0.02447 0.00297
Dy3 -0.00788 0.02343 -0.06483
Pb1 -0.03402 -0.05053 -0.04296
Pb2 -0.01067 0.05645 0.06499

strain zz +1%
stress 0.9397 0.6524 2.3240 -0.0386 0.0697 0.0724
ε∞ 2.631439 2.669835 2.655597 0.008252 0.013620 -0.012257
F1 0.00579 0.05084 -0.07820
F2 0.03824 -0.02706 0.05207
F3 -0.16751 0.01941 -0.37791
F4 -0.00453 0.00700 -0.07754
F5 0.06294 0.01677 -0.04705
F6 0.02858 -0.03519 -0.05518
F7 -0.01877 0.00501 0.10659
F8 0.02296 -0.02844 -0.01404
F9 -0.00427 -0.01809 -0.03052
F10 0.03672 0.03461 -0.14885
F11 0.07302 0.03675 -0.07675
F12 -0.00173 0.01461 0.00289
F13 -0.00859 -0.00410 0.18899
F14 -0.03173 -0.03986 -0.04059
F15 0.02064 0.01176 -0.04787
F16 0.01205 0.13875 0.15606
F17 -0.01486 -0.04893 0.12905
F18 -0.04884 -0.02676 0.03522
F19 0.03364 0.02674 0.04682
F20 -0.04718 -0.00638 -0.53264
F21 -0.12434 -0.04749 0.20543
F22 0.00133 0.00543 -0.03264
F23 0.05945 0.01749 -0.04327
F24 -0.03293 0.06097 0.04550
F25 -0.01354 0.01123 0.04618
F26 0.11002 -0.09732 0.16705
F27 0.00507 0.00159 -0.01202
F28 -0.02564 0.00061 -0.04820
F29 0.00885 -0.06573 -0.04326
F30 -0.01485 0.00560 0.02238
F31 -0.08253 -0.03171 0.07982
F32 0.00179 0.00250 0.01601
V1 -0.07662 -0.02333 -0.01975
V2 0.02428 0.00829 0.20399
V3 0.15347 -0.02518 0.19152
Dy1 -0.02723 -0.01438 -0.04222
Dy2 -0.00466 0.04276 -0.00188
Dy3 -0.00346 -0.04132 0.07318
Pb1 -0.02747 0.06846 0.00345
Pb2 0.08248 -0.00581 -0.00186

strain zz -1%
stress -1.0102 -0.7038 -2.5053 0.0428 -0.0868 -0.0734
ε∞ 2.634958 2.675774 2.636553 0.005889 0.011411 -0.014232
F1 -0.00521 -0.05481 0.08196
F2 -0.04054 0.02979 -0.05580
F3 0.18401 -0.02156 0.40507
F4 0.01022 -0.00411 0.08927
F5 -0.06639 -0.01827 0.04817
F6 -0.02953 0.03678 0.05673
F7 0.01558 -0.00347 -0.11975
F8 -0.02438 0.02966 0.01531
F9 0.00395 0.01796 0.03250
F10 -0.03478 -0.03734 0.17050
F11 -0.07645 -0.03809 0.07961
F12 0.00239 -0.01568 -0.00230
F13 0.00968 0.00474 -0.21005
F14 0.03015 0.04255 0.04654
F15 -0.02217 -0.01267 0.05106
F16 -0.01155 -0.14390 -0.16063
F17 0.00925 0.05278 -0.14911
F18 0.04871 0.02674 -0.03551
F19 -0.03004 -0.02816 -0.05624
F20 0.05312 0.00671 0.58609
F21 0.13379 0.05095 -0.21624
F22 -0.00104 -0.00514 0.03277
F23 -0.05792 -0.01623 0.03812
F24 0.03422 -0.06072 -0.04544
F25 0.01380 -0.01139 -0.04838
F26 -0.11527 0.10119 -0.17138
F27 -0.00530 0.00030 0.00830
F28 0.02125 -0.00210 0.05856
F29 -0.00913 0.06757 0.04554
F30 0.01647 -0.00606 -0.02420
F31 0.08425 0.03197 -0.08138
F32 -0.00216 -0.00439 -0.01403
V1 0.07722 0.02464 0.01905
V2 -0.02389 -0.00576 -0.22891
V3 -0.16347 0.02530 -0.20627
Dy1 0.03099 0.01269 0.03709
Dy2 0.00792 -0.04859 0.00289
Dy3 -0.00209 0.04419 -0.07459
Pb1 0.03004 -0.07609 0.00425
Pb2 -0.09570 0.00809 -0.00917

strain yz +2%
stress -0.2105 0.0008 -0.1221 1.3332 0.0668 -0.0615
ε∞ 2.628524 2.672637 2.644750 0.016129 0.011112 -0.013750
F1 0.02954 -0.09692 0.12481
F2 -0.02807 0.06945 -0.04320
F3 0.03713 -0.11195 0.04435
F4 0.04670 -0.00439 -0.00120
F5 0.00830 0.01567 -0.01196
F6 0.03137 -0.10906 -0.10687
F7 0.01802 0.06569 -0.01834
F8 -0.01244 0.00855 -0.07443
F9 -0.01683 0.01495 -0.01896
F10 0.03471 -0.05915 0.05068
F11 -0.07926 -0.07409 0.07071
F12 0.00343 0.02815 0.05343
F13 -0.02215 0.07166 -0.01089
F14 0.02192 -0.01828 -0.06330
F15 -0.01761 -0.04171 0.02613
F16 0.00976 0.35943 0.27416
F17 0.00381 0.06292 -0.07205
F18 0.08096 0.06431 -0.06363
F19 -0.04291 -0.00642 0.04390
F20 0.00479 -0.09170 -0.01449
F21 0.07354 0.07257 -0.09265
F22 0.04679 -0.12478 0.01718
F23 -0.07352 -0.01861 0.06096
F24 -0.07832 0.18575 0.14479
F25 -0.04638 0.12915 -0.00740
F26 -0.17594 0.22018 -0.19896
F27 0.02855 0.01440 -0.01206
F28 0.01443 0.03674 0.01782
F29 0.00528 -0.14363 -0.11782
F30 0.00570 -0.01455 0.00656
F31 0.07501 0.08518 -0.06622
F32 -0.04536 -0.03326 -0.00469
V1 0.12041 -0.29176 -0.05234
V2 -0.07109 -0.09097 0.02181
V3 0.10122 -0.02768 -0.08333
Dy1 -0.07463 -0.18293 0.01124
Dy2 0.10114 -0.01165 0.12657
Dy3 0.04934 0.11060 -0.10242
Pb1 -0.03171 0.07877 0.16720
Pb2 -0.13561 -0.14056 -0.02508

strain yz -2%
stress 0.1660 -0.0776 0.0405 -1.3427 -0.0693 0.0616
ε∞ 2.638310 2.673618 2.647642 -0.001955 0.013926 -0.012835
F1 -0.02517 0.08704 -0.11476
F2 0.02189 -0.06181 0.03391
F3 -0.03643 0.11353 -0.04131
F4 -0.04704 0.00470 0.00386
F5 -0.00459 -0.02092 0.00587
F6 -0.03735 0.12392 0.11734
F7 -0.01794 -0.06699 0.01495
F8 0.01020 -0.00954 0.07787
F9 0.01715 -0.01688 0.02264
F10 -0.03825 0.05931 -0.04730
F11 0.07416 0.07438 -0.06882
F12 -0.00121 -0.02804 -0.05549
F13 0.02353 -0.07117 0.00900
F14 -0.02243 0.01923 0.06771
F15 0.01636 0.04318 -0.02441
F16 -0.00990 -0.39626 -0.29671
F17 -0.00373 -0.06295 0.06625
F18 -0.07874 -0.06578 0.06373
F19 0.04368 0.00413 -0.04833
F20 -0.00418 0.09276 0.01583
F21 -0.07096 -0.07207 0.08804
F22 -0.04752 0.12202 -0.01664
F23 0.07360 0.01975 -0.06134
F24 0.08723 -0.20050 -0.15177
F25 0.04844 -0.13011 0.00510
F26 0.16077 -0.20906 0.18516
F27 -0.02960 -0.01173 0.01328
F28 -0.01236 -0.03802 -0.01534
F29 -0.00764 0.14675 0.11817
F30 -0.00473 0.01626 -0.01018
F31 -0.07103 -0.08320 0.06161
F32 0.04352 0.02795 0.00163
V1 -0.11384 0.30067 0.05915
V2 0.06802 0.09354 -0.02238
V3 -0.10171 0.04140 0.09064
Dy1 0.06935 0.17029 0.01610
Dy2 -0.10107 0.02200 -0.12805
Dy3 -0.04100 -0.11107 0.09852
Pb1 0.03016 -0.06583 -0.16784
Pb2 0.14035 0.13924 0.03430

strain xz +2%
stress -0.3549 -0.0959 0.0892 0.0734 1.8211 -0.1815
ε∞ 2.629250 2.670510 2.644587 0.007253 0.023501 -0.015909
F1 -0.03241 0.04769 -0.05803
F2 -0.05305 -0.01027 0.04871
F3 -0.24110 0.03567 -0.32521
F4 0.01541 0.03707 -0.04960
F5 -0.14415 -0.03960 0.10275
F6 -0.00877 -0.00009 0.02372
F7 0.02378 0.02606 0.04502
F8 -0.00086 0.00356 0.06318
F9 0.01515 -0.01050 -0.00484
F10 0.00124 0.04112 -0.02833
F11 -0.24170 -0.07575 0.14705
F12 0.02634 -0.02493 -0.02042
F13 0.06728 -0.01572 0.01595
F14 0.07280 0.04788 0.00964
F15 -0.07024 -0.04648 0.05684
F16 0.05033 0.00651 0.00892
F17 0.00566 -0.01424 0.04631
F18 0.15165 0.07475 -0.11491
F19 -0.04649 -0.06271 0.00749
F20 -0.11230 0.00561 -0.09553
F21 0.21746 0.06600 -0.26136
F22 -0.06492 0.05310 -0.00116
F23 -0.16308 -0.04712 0.13464
F24 0.04250 -0.07595 -0.08025
F25 0.05341 -0.04935 -0.00917
F26 0.22460 -0.14829 0.19924
F27 -0.00006 0.02077 -0.01618
F28 0.08136 0.02992 -0.04345
F29 -0.02553 0.01346 0.02578
F30 -0.02222 0.01336 -0.03440
F31 0.27887 0.07376 -0.16794
F32 0.00180 -0.02426 0.01803
V1 -0.11701 0.09768 -0.08207
V2 -0.13754 -0.03824 0.02988
V3 0.15209 0.06568 0.25949
Dy1 0.01574 -0.04429 -0.02634
Dy2 -0.01534 0.05332 -0.05555
Dy3 -0.03630 0.03058 0.07614
Pb1 0.07543 -0.03211 -0.09897
Pb2 -0.03984 -0.08354 0.25497

strain xz -2%
stress 0.2449 0.0456 -0.2229 -0.0626 -1.8196 0.1721
ε∞ 2.637797 2.675556 2.647869 0.006705 0.001344 -0.010550
F1 0.02608 -0.05501 0.05585
F2 0.04827 0.00491 -0.04216
F3 0.25596 -0.03959 0.35716
F4 -0.01897 -0.04006 0.05586
F5 0.12332 0.03636 -0.08508
F6 0.00074 -0.00262 -0.02630
F7 -0.01976 -0.02841 -0.04937
F8 0.00210 -0.00238 -0.06501
F9 -0.01491 0.00794 0.00469
F10 -0.00787 -0.04305 0.02780
F11 0.22525 0.07038 -0.14535
F12 -0.02774 0.02533 0.02395
F13 -0.06365 0.01909 -0.01273
F14 -0.05965 -0.04343 -0.01119
F15 0.06721 0.04433 -0.05556
F16 -0.04902 -0.00629 -0.01147
F17 -0.00061 0.01881 -0.04760
F18 -0.14569 -0.07085 0.11647
F19 0.03553 0.05825 -0.01138
F20 0.11061 -0.00688 0.10037
F21 -0.19966 -0.05683 0.23514
F22 0.06490 -0.05187 0.00184
F23 0.14795 0.04274 -0.12878
F24 -0.04057 0.07451 0.08269
F25 -0.05343 0.04902 0.00653
F26 -0.23805 0.16371 -0.21294
F27 -0.00196 -0.01878 0.01523
F28 -0.06962 -0.02651 0.04406
F29 0.02326 -0.01139 -0.02497
F30 0.02314 -0.01314 0.03487
F31 -0.26255 -0.06874 0.16271
F32 -0.00304 0.02192 -0.01846
V1 0.12798 -0.10312 0.07169
V2 0.13618 0.03585 -0.03084
V3 -0.15862 -0.06497 -0.26727
Dy1 -0.01394 0.06373 0.01444
Dy2 0.01910 -0.06379 0.06801
Dy3 0.04510 -0.02450 -0.07588
Pb1 -0.07083 0.02636 0.07801
Pb2 0.03747 0.07907 -0.23501

strain xy +2%
stress 0.2479 -0.6403 0.1208 -0.0604 -0.1745 1.6725
ε∞ 2.634086 2.669461 2.645629 0.006965 0.010065 -0.001437
F1 0.09980 -0.07299 0.06516
F2 0.01818 0.04367 -0.01397
F3 0.03272 -0.04993 0.03777
F4 0.02674 0.02481 0.00511
F5 0.03014 -0.01825 -0.01199
F6 -0.04293 0.00044 0.00149
F7 0.01956 0.01892 0.01023
F8 -0.25397 0.31985 -0.01644
F9 0.04904 -0.03362 0.00182
F10 0.06291 0.05883 0.02365
F11 0.25329 0.17241 -0.06731
F12 0.13773 -0.16982 -0.02177
F13 -0.01375 -0.00976 -0.00972
F14 -0.07042 -0.00046 0.02502
F15 0.15384 0.14619 -0.02432
F16 0.07636 0.00435 0.01161
F17 -0.06267 -0.05493 0.01138
F18 -0.29771 -0.22079 0.07240
F19 0.05391 0.00002 -0.04853
F20 0.01375 -0.02002 0.01228
F21 -0.05892 -0.04702 0.06717
F22 0.01210 -0.06996 0.09302
F23 0.07905 0.08444 -0.03629
F24 0.17848 -0.20897 -0.09010
F25 -0.04587 0.04804 -0.09550
F26 -0.22440 0.21922 -0.16410
F27 0.01987 0.05499 0.00740
F28 -0.07200 -0.12856 0.01466
F29 -0.11911 0.16126 -0.00451
F30 0.06821 -0.10736 -0.01051
F31 -0.21611 -0.16774 0.04884
F32 0.01219 -0.02068 -0.02421
V1 0.22974 -0.01957 0.11202
V2 0.14938 -0.06803 -0.05023
V3 -0.23898 -0.01271 0.10654
Dy1 -0.04505 0.05785 -0.03174
Dy2 -0.06881 -0.03447 0.15402
Dy3 0.01098 0.04744 -0.05368
Pb1 -0.03522 0.08339 -0.08230
Pb2 0.07798 -0.01040 -0.02432

strain xy -2%
stress -0.3405 0.5013 -0.1707 0.0628 0.1788 -1.6658
ε∞ 2.632728 2.676567 2.646555 0.007115 0.014924 -0.025140
F1 -0.09650 0.06747 -0.06159
F2 -0.02235 -0.04753 0.01930
F3 -0.03349 0.04678 -0.03653
F4 -0.03310 -0.02896 -0.00686
F5 -0.02892 0.01417 0.00869
F6 0.03944 -0.00092 -0.00483
F7 -0.01630 -0.01877 -0.00537
F8 0.23111 -0.28941 0.01543
F9 -0.04273 0.02178 -0.00011
F10 -0.06585 -0.06122 -0.02635
F11 -0.27256 -0.17686 0.07531
F12 -0.13355 0.15274 0.01949
F13 0.01549 0.01248 0.01043
F14 0.06906 0.00267 -0.02741
F15 -0.17764 -0.16021 0.02924
F16 -0.07604 -0.00477 -0.01140
F17 0.06623 0.05853 -0.01002
F18 0.32751 0.23384 -0.08020
F19 -0.04881 -0.00206 0.04844
F20 -0.01448 0.01801 -0.00932
F21 0.06155 0.04772 -0.06965
F22 -0.01689 0.06427 -0.08236
F23 -0.08432 -0.08886 0.03829
F24 -0.17115 0.19220 0.08446
F25 0.04265 -0.04159 0.08342
F26 0.21418 -0.20845 0.15045
F27 -0.02664 -0.05635 -0.00142
F28 0.07964 0.13313 -0.02076
F29 0.11928 -0.15225 0.00478
F30 -0.06098 0.09495 0.01095
F31 0.23128 0.17274 -0.05532
F32 -0.00995 0.01895 0.01744
V1 -0.23120 0.00785 -0.10179
V2 -0.14616 0.07162 0.05793
V3 0.24488 0.02387 -0.10447
Dy1 0.05811 -0.07065 0.03027
Dy2 0.06353 0.05867 -0.14980
Dy3 -0.00657 -0.05628 0.04523
Pb1 0.03150 -0.05393 0.08100
Pb2 -0.07928 0.00469 0.03501
```

For the strain xx, ε∞ xx has the slope (2.640973 − 2.625454)/0.02 = 0.7759. The slope of the inverse is −ε∞⁻¹ (slope) ε∞⁻¹. Here and for the indices, ε∞ is the unstrained one of the permittivity's run, from a mesh of 4×3×2, whose xx, yy, zz, yz, xz and xy are 2.6340, 2.6736, 2.6463, 0.0073, 0.0128, -0.0128. With the light's pairs xx, yy, zz, yz, xz and xy as rows and the strains as columns, and averaged over the symmetry, p with the atoms held is:

```
-0.112   0.033   0.025   0.035   0.032  -0.006
 0.037  -0.148   0.042   0.004   0.018   0.024
 0.031   0.037  -0.136   0.011   0.012   0.003
 0.027  -0.024  -0.016  -0.064  -0.002   0.001
 0.003   0.001  -0.015   0.010  -0.080   0.018
-0.003   0.012  -0.014   0.004   0.019  -0.084
```

The strain's forces shift the atoms by the inverse of the force constants times those forces, and the Raman tensors turn the shifts into a further change of ε∞, 4π/V times their product. That adds:

```
 0.351   0.182   0.227  -0.024  -0.043   0.001
 0.208   0.365   0.232  -0.017  -0.017  -0.008
 0.241   0.231   0.482  -0.008  -0.006   0.012
-0.022   0.000  -0.007   0.096  -0.001   0.004
-0.017   0.001   0.001   0.000   0.100  -0.006
 0.006  -0.008   0.003   0.006   0.001   0.060
```

So the whole tensor is:

```
 0.239   0.215   0.252   0.011  -0.011  -0.004
 0.245   0.216   0.274  -0.013   0.001   0.016
 0.272   0.268   0.346   0.003   0.006   0.015
 0.005  -0.024  -0.024   0.032  -0.004   0.005
-0.014   0.002  -0.014   0.010   0.020   0.012
 0.003   0.004  -0.011   0.009   0.021  -0.024
```

The strain yy was repeated from a mesh of 6×4×2, which returned these values of ε∞ for its two senses:

```
2.631993 2.684281 2.643466 0.009025 0.012663 -0.013754
2.636543 2.663046 2.648643 0.005613 0.012871 -0.012048
```

Its largest entry is p₃₃ = 0.346. The tests of the frequencies move the ions' part by up to 0.0009, and the Raman tensors' error by up to 0.0276. That repeat moves its column by up to 0.0004. In quadrature, and rounded up, that is ±0.028. The cutoff and the size of the strains weren't tested.

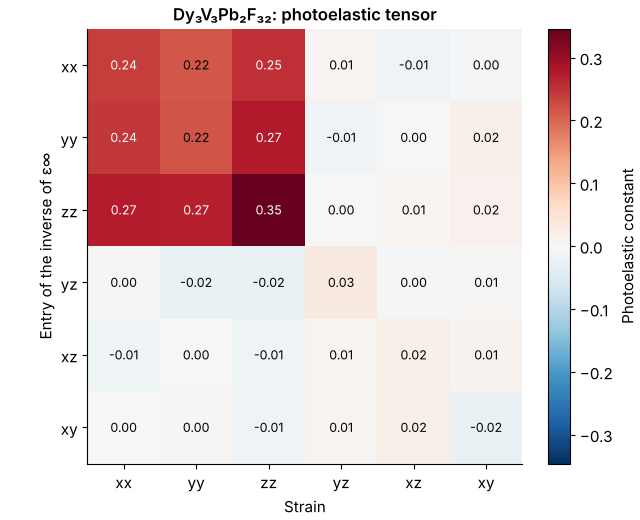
The photoelastic constants of polymorph S1 of Dy3V3Pb2F32, with the atoms free: the change of each entry of the inverse of ε∞ for each strain.

The same stresses and forces give the elastic constants in GPa, with the atoms free:

```
 50.5   24.2   18.0   -2.7   -0.5   -3.8
 24.2   76.1   15.8   -3.6   -2.7  -13.6
 18.0   15.8   45.7   -3.5   -2.1   -0.4
 -2.7   -3.6   -3.5   17.5    3.0    0.6
 -0.5   -2.7   -2.1    3.0   19.6    3.1
 -3.8  -13.6   -0.4    0.6    3.1   25.2
```

Their inverse gives the strains for a pressure of 1 GPa as -1.1448, -0.7680, -1.5303, -0.6012, -0.1147, -0.5832%. Through p, ε∞ then changes by 0.05741, 0.06199 and 0.07407 along x, y and z, and over 2n that is 0.01769, 0.01895 and 0.02277 in the index for each GPa.

Sound bends light in proportion to n⁶p²/ρv³. The density ρ is 5269 kg/m³, and the speed v of a compression along each axis, taken as √(C/ρ) with that axis's own constant, is 3096, 3801 and 2944 m/s. With the light's polarisation as rows and the sound's direction as columns, the figures in 10⁻¹⁵ s³/kg are:

```
 6.69   2.93   8.64
 7.33   3.10  10.64
 8.76   4.60  16.52
```

That leaves out the coupling to shear waves along an axis of low symmetry.

The error bars are numerical, and rounded up. They leave out the functional's own error, which is usually the larger, and all effects of temperature.

```
Our DFT code, r²SCAN+rVV10, the stress and forces of a strained cell: 40 atoms (P1 at rest), 6×4×2 k-points, 500 eV, 19 s (median of 12 runs) on one NVIDIA H100 GPU
Our DFT code, r²SCAN, ε∞ of a strained cell: 40 atoms (P1 at rest), 4×3×2 k-points, 500 eV, 81 s (median of 12 runs) on one NVIDIA H100 GPU
Our DFT code, r²SCAN, ε∞ of a strained cell, from a finer mesh: 40 atoms (P1 at rest), 6×4×2 k-points, 500 eV, 149 s (median of 2 runs) on one NVIDIA H100 GPU
```
